# Bound pairs of defects: Li5H2NO2, polymorph S26

The nominal charges in Li5H2NO2 are Li +1, H +1, N -3 and O -2.

Defects of opposite charge attract, and two antisites that undo each other can sit side by side. So the cheapest neutral exchanges or pairs of vacancies were put in one cell and relaxed, the first on its chosen site and the second on the nearest site of its kind. A vacancy near its own interstitial wasn't tried. Such a pair may heal, but where it doesn't it can be much cheaper than the two apart. Such a cell is neutral, but its dipole still meets its images. That is taken away as for two point charges, of the size that the two have when apart, in the static permittivity, and half of it joins the error bar, taken at their nominal charges if those are larger.

The supercell of 120 atoms, the settings of VASP's r²SCAN+rVV10, the formation energy and the crystal's chemical potentials are those of the native point defects. There the perfect cell's energy was −636.8939 eV, and HSE06's band edges gave E_v = −0.054 eV and a gap of 5.06 eV.

## The H-on-Li antisite with the Li-on-H antisite

The two sites are 2.23 Å apart in the perfect crystal. VASP printed this energy after each step of the relaxation, in eV, and then these last iterations.

```
   1 F= -.61967103E+03 E0= -.61967103E+03  d E =-.963884E-28
   1 F= -.62335985E+03 E0= -.62335985E+03  d E =-.623360E+03
   2 F= -.62554069E+03 E0= -.62554069E+03  d E =-.625541E+03
   3 F= -.62743308E+03 E0= -.62743308E+03  d E =-.627433E+03
   4 F= -.62934297E+03 E0= -.62934297E+03  d E =-.629343E+03
   5 F= -.63012768E+03 E0= -.63012768E+03  d E =-.630128E+03
   6 F= -.63241536E+03 E0= -.63241536E+03  d E =-.632415E+03
   7 F= -.63393291E+03 E0= -.63393291E+03  d E =-.633933E+03
   8 F= -.63442311E+03 E0= -.63442311E+03  d E =-.634423E+03
   9 F= -.63478230E+03 E0= -.63478230E+03  d E =-.634782E+03
  10 F= -.63503352E+03 E0= -.63503352E+03  d E =-.635034E+03
  11 F= -.63519550E+03 E0= -.63519550E+03  d E =-.635196E+03
  12 F= -.63530790E+03 E0= -.63530790E+03  d E =-.635308E+03
  13 F= -.63537054E+03 E0= -.63537054E+03  d E =-.635371E+03
  14 F= -.63542291E+03 E0= -.63542291E+03  d E =-.635423E+03
  15 F= -.63547176E+03 E0= -.63547176E+03  d E =-.635472E+03
  16 F= -.63550272E+03 E0= -.63550272E+03  d E =-.635503E+03
  17 F= -.63553322E+03 E0= -.63553322E+03  d E =-.635533E+03
  18 F= -.63555981E+03 E0= -.63555981E+03  d E =-.635560E+03
  19 F= -.63558523E+03 E0= -.63558523E+03  d E =-.635585E+03
  20 F= -.63560747E+03 E0= -.63560747E+03  d E =-.635607E+03
  21 F= -.63563389E+03 E0= -.63563389E+03  d E =-.635634E+03
  22 F= -.63565519E+03 E0= -.63565519E+03  d E =-.635655E+03
  23 F= -.63567953E+03 E0= -.63567953E+03  d E =-.635680E+03
  24 F= -.63570126E+03 E0= -.63570126E+03  d E =-.635701E+03
  25 F= -.63572266E+03 E0= -.63572266E+03  d E =-.635723E+03
  26 F= -.63574918E+03 E0= -.63574918E+03  d E =-.635749E+03
  27 F= -.63576366E+03 E0= -.63576366E+03  d E =-.635764E+03
  28 F= -.63578206E+03 E0= -.63578206E+03  d E =-.635782E+03
  29 F= -.63579859E+03 E0= -.63579859E+03  d E =-.635799E+03
  30 F= -.63581283E+03 E0= -.63581283E+03  d E =-.635813E+03
  31 F= -.63581768E+03 E0= -.63581768E+03  d E =-.635818E+03
  32 F= -.63582624E+03 E0= -.63582624E+03  d E =-.635826E+03
  33 F= -.63583236E+03 E0= -.63583236E+03  d E =-.635832E+03
  34 F= -.63583798E+03 E0= -.63583798E+03  d E =-.635838E+03
  35 F= -.63584148E+03 E0= -.63584148E+03  d E =-.635841E+03
  36 F= -.63584416E+03 E0= -.63584416E+03  d E =-.635844E+03
  37 F= -.63584619E+03 E0= -.63584619E+03  d E =-.635846E+03
   1 F= -.63584818E+03 E0= -.63584818E+03  d E =-.188642E-25

       N       E                     dE             d eps       ncg     rms          rms(c)
DAV:   1    -0.635873539613E+03   -0.63587E+03   -0.14974E+00   336   0.375E+00    0.104E+00
DAV:   2    -0.635858500060E+03    0.15040E-01   -0.73413E-02   328   0.802E-01    0.584E-01
DAV:   3    -0.635847668624E+03    0.10831E-01   -0.27418E-02   336   0.590E-01    0.145E-01
DAV:   4    -0.635848318822E+03   -0.65020E-03   -0.12787E-02   336   0.325E-01    0.136E-01
DAV:   5    -0.635848178412E+03    0.14041E-03   -0.66587E-04   224   0.900E-02
   1 F= -.63584818E+03 E0= -.63584818E+03  d E =-.188642E-25

  free  energy   TOTEN  =      -635.84817841 eV
  energy  without entropy=     -635.84817841  energy(sigma->0) =     -635.84817841
```

With the other k-point the same atoms gave this.

```
   1 F= -.63604638E+03 E0= -.63604638E+03  d E =-.545849E-14
```

Among the native defects, the two relaxed states gave these values.

| State | E_defect − E_perfect (eV) | Far atoms' constant (V) | E_corr (eV) | E_f against the pure elements, at E_F = 0 (eV) |
|---|---|---|---|---|
| H-on-Li antisite at 0 | −0.019 | 0.000 | 0.000 | 1.07 |
| Li-on-H antisite at 0 | 0.657 | 0.000 | 0.000 | −0.43 |

The pair's cell lies −635.8482 − (−636.8939) = 1.046 eV from the perfect one, and its largest force ended at 0.124 eV/Å. The relaxation and the second sampling of k took 21 min of wall time on 16 CPU cores. Far apart the two are cheapest at charges 0 and 0, where they cost (−0.019) + (0.000) + (0.657) + (0.000) = 0.638 eV, counting each one's difference and its correction. Their binding energy is 0.638 − (1.046) = −0.41 ± 0.02 eV, where a positive value means that they attract. The error bar covers the k-points, the corrections and the three relaxations, and leaves out strain between images and the functional. An exchange adds and removes nothing, so the pair costs 1.05 eV under any conditions.

## The N-on-O antisite with the O-on-N antisite

The two sites are 3.23 Å apart in the perfect crystal. VASP printed this energy after each step of the relaxation, in eV, and then these last iterations.

```
   1 F= -.63181756E+03 E0= -.63181756E+03  d E =-.125521E-23
   1 F= -.63254848E+03 E0= -.63254848E+03  d E =-.632548E+03
   2 F= -.63277851E+03 E0= -.63277851E+03  d E =-.632779E+03
   3 F= -.63281586E+03 E0= -.63281586E+03  d E =-.632816E+03
   4 F= -.63284581E+03 E0= -.63284581E+03  d E =-.632846E+03
   5 F= -.63285312E+03 E0= -.63285312E+03  d E =-.632853E+03
   6 F= -.63286313E+03 E0= -.63286313E+03  d E =-.632863E+03
   7 F= -.63286969E+03 E0= -.63286969E+03  d E =-.632870E+03
   8 F= -.63287573E+03 E0= -.63287573E+03  d E =-.632876E+03
   9 F= -.63288878E+03 E0= -.63288878E+03  d E =-.632889E+03
  10 F= -.63290042E+03 E0= -.63290042E+03  d E =-.632900E+03
  11 F= -.63291503E+03 E0= -.63291503E+03  d E =-.632915E+03
  12 F= -.63291337E+03 E0= -.63291337E+03  d E =-.632913E+03
  13 F= -.63293274E+03 E0= -.63293274E+03  d E =-.632933E+03
  14 F= -.63294701E+03 E0= -.63294701E+03  d E =-.632947E+03
  15 F= -.63296103E+03 E0= -.63296103E+03  d E =-.632961E+03
  16 F= -.63297145E+03 E0= -.63297145E+03  d E =-.632971E+03
  17 F= -.63298364E+03 E0= -.63298364E+03  d E =-.632984E+03
  18 F= -.63299473E+03 E0= -.63299473E+03  d E =-.632995E+03
  19 F= -.63299780E+03 E0= -.63299780E+03  d E =-.632998E+03
  20 F= -.63300557E+03 E0= -.63300557E+03  d E =-.633006E+03
  21 F= -.63301123E+03 E0= -.63301123E+03  d E =-.633011E+03
  22 F= -.63301825E+03 E0= -.63301825E+03  d E =-.633018E+03
  23 F= -.63302317E+03 E0= -.63302317E+03  d E =-.633023E+03
  24 F= -.63302653E+03 E0= -.63302653E+03  d E =-.633027E+03
  25 F= -.63303041E+03 E0= -.63303041E+03  d E =-.633030E+03
  26 F= -.63303282E+03 E0= -.63303282E+03  d E =-.633033E+03
  27 F= -.63303669E+03 E0= -.63303669E+03  d E =-.633037E+03
  28 F= -.63304048E+03 E0= -.63304048E+03  d E =-.633040E+03
  29 F= -.63304649E+03 E0= -.63304649E+03  d E =-.633046E+03
  30 F= -.63305309E+03 E0= -.63305309E+03  d E =-.633053E+03
  31 F= -.63306225E+03 E0= -.63306225E+03  d E =-.633062E+03
  32 F= -.63308539E+03 E0= -.63308539E+03  d E =-.633085E+03
  33 F= -.63308597E+03 E0= -.63308597E+03  d E =-.633086E+03
  34 F= -.63311630E+03 E0= -.63311630E+03  d E =-.633116E+03
  35 F= -.63312696E+03 E0= -.63312696E+03  d E =-.633127E+03
  36 F= -.63315525E+03 E0= -.63315525E+03  d E =-.633155E+03
  37 F= -.63317793E+03 E0= -.63317793E+03  d E =-.633178E+03
  38 F= -.63321767E+03 E0= -.63321767E+03  d E =-.633218E+03
  39 F= -.63317593E+03 E0= -.63317593E+03  d E =-.633176E+03
  40 F= -.63328340E+03 E0= -.63328340E+03  d E =-.633283E+03
  41 F= -.63342565E+03 E0= -.63342565E+03  d E =-.633426E+03
  42 F= -.63359206E+03 E0= -.63359206E+03  d E =-.633592E+03
  43 F= -.63320320E+03 E0= -.63320320E+03  d E =-.633203E+03
  44 F= -.63368477E+03 E0= -.63368477E+03  d E =-.633685E+03
  45 F= -.63377325E+03 E0= -.63377325E+03  d E =-.633773E+03
  46 F= -.63388788E+03 E0= -.63388788E+03  d E =-.633888E+03
  47 F= -.63391112E+03 E0= -.63391112E+03  d E =-.633911E+03
  48 F= -.63404054E+03 E0= -.63404054E+03  d E =-.634041E+03
  49 F= -.63409950E+03 E0= -.63409950E+03  d E =-.634100E+03
  50 F= -.63415946E+03 E0= -.63415946E+03  d E =-.634159E+03
  51 F= -.63419426E+03 E0= -.63419426E+03  d E =-.634194E+03
  52 F= -.63423016E+03 E0= -.63423016E+03  d E =-.634230E+03
  53 F= -.63424856E+03 E0= -.63424856E+03  d E =-.634249E+03
  54 F= -.63426262E+03 E0= -.63426262E+03  d E =-.634263E+03
  55 F= -.63427319E+03 E0= -.63427319E+03  d E =-.634273E+03
  56 F= -.63428112E+03 E0= -.63428112E+03  d E =-.634281E+03
  57 F= -.63428622E+03 E0= -.63428622E+03  d E =-.634286E+03
  58 F= -.63428846E+03 E0= -.63428846E+03  d E =-.634288E+03
  59 F= -.63429222E+03 E0= -.63429222E+03  d E =-.634292E+03
   1 F= -.63429486E+03 E0= -.63429486E+03  d E =-.608947E-28

       N       E                     dE             d eps       ncg     rms          rms(c)
DAV:   1    -0.634344976386E+03   -0.63434E+03   -0.24272E+00   320   0.472E+00    0.140E+00
DAV:   2    -0.634312854905E+03    0.32121E-01   -0.11644E-01   316   0.101E+00    0.774E-01
DAV:   3    -0.634293739226E+03    0.19116E-01   -0.61562E-02   328   0.830E-01    0.172E-01
DAV:   4    -0.634295153304E+03   -0.14141E-02   -0.19742E-02   336   0.392E-01    0.187E-01
DAV:   5    -0.634294910651E+03    0.24265E-03   -0.19729E-03   344   0.151E-01    0.868E-02
DAV:   6    -0.634294857374E+03    0.53278E-04   -0.55578E-04   216   0.716E-02
   1 F= -.63429486E+03 E0= -.63429486E+03  d E =-.608947E-28

  free  energy   TOTEN  =      -634.29485737 eV
  energy  without entropy=     -634.29485737  energy(sigma->0) =     -634.29485737
```

With the other k-point the same atoms gave this.

```
   1 F= -.63447773E+03 E0= -.63447773E+03  d E =-.218939E-17
```

Among the native defects, the two relaxed states gave these values.

| State | E_defect − E_perfect (eV) | Far atoms' constant (V) | E_corr (eV) | E_f against the pure elements, at E_F = 0 (eV) |
|---|---|---|---|---|
| N-on-O antisite at −1 | 4.329 | 0.013 | 0.248 | 7.87 |
| O-on-N antisite at +1 | −2.007 | 0.004 | 0.231 | −5.07 |

The pair's cell lies −634.2949 − (−636.8939) = 2.599 eV from the perfect one, and its largest force ended at 0.125 eV/Å. The relaxation and the second sampling of k took 32 min of wall time on 16 CPU cores. Far apart the two are cheapest at charges −1 and +1, where they cost (4.329) + (0.248) + (−2.007) + (0.231) = 2.800 eV, counting each one's difference and its correction. Two such point charges attract by 0.606 eV among their images and by 0.601 eV alone, so +0.005 eV is added to the pair's cell. Their binding energy is 2.800 − (2.604) = 0.20 ± 0.13 eV, where a positive value means that they attract. The error bar covers the k-points, the corrections and the three relaxations, and leaves out strain between images and the functional. An exchange adds and removes nothing, so the pair costs 2.60 eV under any conditions.

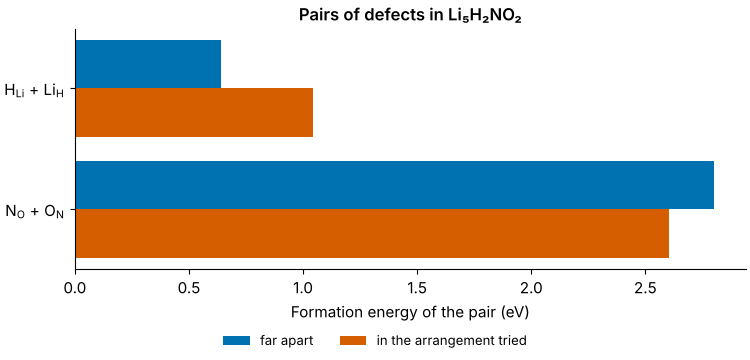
Each neutral pair's formation energy with its two defects far apart, and with the second on the nearest site of its kind to the first one's chosen site, which needn't be the closest pair in the crystal. The difference is their binding energy. A subscript is the site.

One arrangement of each pair was tried: the first defect on its chosen site, and the second on the nearest to that, which needn't be its own best. Another may bind more strongly.
